# Adsorption of small molecules: Ga2Sb5F21, polymorph S2

The nominal charges in Ga2Sb5F21 are Ga +3, Sb +3 and F -1.

## Set-up

The slabs are cut from polymorph S2, as DFT relaxed it. Its indices are those of the surface energies.

The adsorption energy is E = E_both − E_slab − E_molecule, which is negative where the molecule binds. It bears on how the crystal takes to air, and on its use as a sensor or a catalyst.

The face is (001), on its best cut. It is the upper side of the (001) slab, whose other side differs and isn't searched. It is in a slab of 112 atoms whose surface cell is 8.63 by 9.45 Å at 98.9°, with one molecule in it. The sites are searched in PET-MAD, an open machine-learned potential trained on r²SCAN, with the D3 dispersion correction added. In each try the molecule is turned at random, lowered at a random place until it touches, and relaxed together with 23 of the slab's atoms. Those over 4 Å under the top are held. Water is also started split, as OH and H. A molecule counts as split if its own bonds have changed. After each try the molecule is taken away and the face relaxed again. If that lies over 0.05 eV under the clean face, the molecule has also set off a change of the face, and E_slab is the changed face's energy. A try doesn't count if it gains over 6 eV, if it only swaps an H with the slab, or if the molecule or a piece of it ends over 4.5 Å from the slab.

## The search

PET-MAD returned −589.0155 eV for the clean slab, and the following for the molecules alone.

| Molecule | Energy (eV) | Bonds (Å) |
| --- | --- | --- |
| H₂O | −15.3019 | O–H 0.96, O–H 0.96 |
| CO₂ | −24.7570 | C–O 1.16, C–O 1.16 |
| CO | −16.0395 | O–C 1.13 |
| NH₃ | −20.7768 | N–H 1.01, N–H 1.01, N–H 1.01 |

### H₂O

The contacts are the shortest distance from each of the molecule's elements to the slab, and name the molecule's atom first. The height is its mean above the face's outermost atom.

| Started | Ended | Energy (eV) | E_slab (eV) | Adsorption energy (eV) | Its bonds (Å) | Closest contacts (Å) | Height (Å) | Face's largest move (Å) | Counts |
| --- | --- | --- | --- | --- | --- | --- | --- | --- | --- |
| whole | whole | −605.3801 | −589.0155 | −1.063 | O–H 0.98, O–H 0.98 | H–F 1.76, O–Sb 2.28 | 0.34 | 1.11 | yes |
| split | whole | −605.3799 | −589.0155 | −1.062 | O–H 0.98, O–H 0.98 | H–F 1.75, O–Sb 2.27 | 0.33 | 1.15 | yes |
| whole | whole | −605.3267 | −589.0155 | −1.009 | O–H 0.97, O–H 0.99 | H–F 1.58, O–Sb 2.32 | 0.23 | 0.55 | yes |
| split | whole | −605.3258 | −589.0155 | −1.008 | O–H 0.98, O–H 0.99 | H–F 1.60, O–Sb 2.31 | 0.21 | 0.60 | yes |
| whole | whole | −605.3252 | −589.0155 | −1.008 | O–H 0.97, O–H 0.98 | H–F 1.76, O–Sb 2.35 | 0.15 | 0.89 | yes |
| split | whole | −605.3243 | −589.0155 | −1.007 | O–H 0.97, O–H 0.98 | H–F 1.79, O–Sb 2.37 | 0.22 | 0.79 | yes |
| whole | whole | −605.3202 | −589.0155 | −1.003 | O–H 0.96, O–H 0.99 | H–F 1.57, O–Sb 2.36 | 0.49 | 0.47 | yes |
| whole | whole | −605.3194 | −589.0155 | −1.002 | O–H 0.96, O–H 0.99 | H–F 1.55, O–Sb 2.36 | 0.51 | 0.37 | yes |
| whole | whole | −605.3175 | −589.0155 | −1.000 | O–H 0.96, O–H 0.99 | H–F 1.61, O–Sb 2.38 | 0.44 | 0.51 | yes |
| whole | whole | −605.3173 | −589.0155 | −1.000 | O–H 0.96, O–H 0.99 | H–F 1.57, O–Sb 2.37 | 0.50 | 0.38 | yes |
| whole | whole | −605.2770 | −589.0155 | −0.960 | O–H 0.97, O–H 0.98 | H–F 1.71, O–Sb 2.34 | 0.55 | 0.53 | yes |
| whole | whole | −605.2719 | −589.0155 | −0.954 | O–H 0.96, O–H 0.98 | H–F 1.70, O–Sb 2.30 | 0.82 | 0.71 | yes |
| split | whole | −605.2573 | −589.0155 | −0.940 | O–H 0.97, O–H 0.98 | H–F 1.78, O–Sb 2.42 | 0.25 | 0.90 | yes |
| whole | whole | −605.2564 | −589.0155 | −0.939 | O–H 0.97, O–H 0.98 | H–F 1.76, O–Sb 2.41 | 0.24 | 0.91 | yes |
| whole | whole | −605.2562 | −589.0155 | −0.939 | O–H 0.97, O–H 0.98 | H–F 1.79, O–Sb 2.42 | 0.25 | 0.90 | yes |
| whole | whole | −605.0014 | −589.0155 | −0.684 | O–H 0.97, O–H 0.97 | H–F 1.78, O–Sb 2.47 | 0.64 | 0.75 | yes |
| split | split | −604.9568 | −589.0155 | −0.639 | O–H 0.97 | H–F 0.99, O–Sb 2.12 | −0.44 | 1.62 | yes |
| whole | whole | −604.8504 | −589.0155 | −0.533 | O–H 0.96, O–H 0.97 | H–F 1.86, O–F 2.54 | 0.43 | 1.27 | yes |
| split | split | −604.5886 | −589.0155 | −0.271 | O–H 0.97 | H–F 0.96, O–Sb 1.93 | −0.76 | 2.17 | yes |
| split | split | −604.5665 | −589.0155 | −0.249 | O–H 0.97 | H–F 1.09, O–Sb 2.03 | −0.76 | 1.13 | yes |
| whole | whole | −604.5439 | −589.0155 | −0.226 | O–H 0.96, O–H 0.96 | H–F 2.13, O–F 2.87 | 2.03 | 0.13 | yes |
| split | split | −604.4745 | −589.0155 | −0.157 | O–H 0.97 | H–F 0.95, O–Sb 1.93 | −0.41 | 2.05 | yes |
| split | split | −604.1861 | −589.0155 | 0.131 | O–H 0.97 | H–F 0.98, O–Sb 1.94 | 0.27 | 1.70 | yes |
| split | split | −604.1591 | −589.0155 | 0.158 | O–H 0.96 | H–F 0.95, O–Sb 1.95 | 0.81 | 1.08 | yes |
| split | split | −604.1078 | −589.0155 | 0.210 | O–H 0.97 | H–F 0.95, O–Sb 1.93 | −0.75 | 1.06 | yes |
| split | split | −604.0935 | −589.0155 | 0.224 | O–H 0.96 | H–F 1.10, O–Sb 1.94 | 0.05 | 1.78 | yes |
| split | split | −602.9057 | −589.0155 | 1.412 | O–H 0.97 | H–F 1.12, O–Sb 1.95 | −0.78 | 0.72 | yes |
| split | split | −602.5687 | −589.0155 | 1.749 | O–H 0.97 | H–Sb 1.68, O–Sb 1.91 | −1.21 | 0.82 | yes |

### CO₂

| Started | Ended | Energy (eV) | E_slab (eV) | Adsorption energy (eV) | Its bonds (Å) | Closest contacts (Å) | Height (Å) | Face's largest move (Å) | Counts |
| --- | --- | --- | --- | --- | --- | --- | --- | --- | --- |
| whole | whole | −614.3119 | −589.0155 | −0.539 | C–O 1.15, C–O 1.17 | C–F 2.63, O–F 2.78 | 1.57 | 0.34 | yes |
| whole | whole | −614.3092 | −589.0155 | −0.537 | C–O 1.15, C–O 1.17 | C–F 2.66, O–F 2.76 | 1.62 | 0.36 | yes |
| whole | whole | −614.2969 | −589.0155 | −0.524 | C–O 1.15, C–O 1.17 | C–F 2.78, O–F 2.83 | 1.65 | 0.35 | yes |
| whole | whole | −614.2948 | −589.0155 | −0.522 | C–O 1.16, C–O 1.16 | C–F 2.79, O–Sb 2.97 | 1.48 | 0.26 | yes |
| whole | whole | −614.2805 | −589.0155 | −0.508 | C–O 1.15, C–O 1.16 | C–F 2.83, O–Sb 2.84 | 1.35 | 0.73 | yes |
| whole | whole | −614.2789 | −589.0155 | −0.506 | C–O 1.15, C–O 1.16 | O–Sb 2.83, C–F 2.92 | 1.44 | 0.67 | yes |
| whole | whole | −614.2758 | −589.0155 | −0.503 | C–O 1.15, C–O 1.17 | C–F 2.82, O–Sb 2.85 | 1.28 | 0.78 | yes, though still falling |
| whole | whole | −614.2758 | −589.0155 | −0.503 | C–O 1.15, C–O 1.17 | O–Sb 2.83, C–F 3.05 | 1.70 | 0.39 | yes |
| whole | whole | −614.2689 | −589.0155 | −0.496 | C–O 1.15, C–O 1.17 | C–F 2.61, O–Sb 2.73 | 1.91 | 0.44 | yes |
| whole | whole | −614.2463 | −589.0155 | −0.474 | C–O 1.15, C–O 1.17 | O–F 2.79, C–F 2.83 | 1.80 | 0.33 | yes, though still falling |
| whole | whole | −614.2004 | −589.0155 | −0.428 | C–O 1.15, C–O 1.17 | C–F 2.74, O–F 2.83 | 2.22 | 0.06 | yes |
| whole | whole | −614.1526 | −589.0155 | −0.380 | C–O 1.16, C–O 1.16 | O–F 2.87, C–F 2.93 | 2.16 | 0.35 | yes |
| whole | whole | −614.1517 | −589.0155 | −0.379 | C–O 1.16, C–O 1.16 | C–F 2.61, O–F 2.79 | 2.13 | 0.23 | yes |
| whole | whole | −614.1420 | −589.0155 | −0.369 | C–O 1.16, C–O 1.16 | O–Sb 2.85, C–F 3.51 | 2.33 | 0.55 | yes |

### CO

| Started | Ended | Energy (eV) | E_slab (eV) | Adsorption energy (eV) | Its bonds (Å) | Closest contacts (Å) | Height (Å) | Face's largest move (Å) | Counts |
| --- | --- | --- | --- | --- | --- | --- | --- | --- | --- |
| whole | whole | −605.3688 | −589.0155 | −0.314 | O–C 1.12 | C–F 2.60, O–F 2.99 | 1.42 | 0.33 | yes |
| whole | whole | −605.3589 | −589.0155 | −0.304 | O–C 1.12 | C–F 2.59, O–F 3.02 | 1.48 | 0.38 | yes |
| whole | whole | −605.3546 | −589.0155 | −0.300 | O–C 1.12 | C–F 2.65, O–F 2.97 | 1.35 | 0.35 | yes |
| whole | whole | −605.3492 | −589.0155 | −0.294 | O–C 1.12 | C–F 2.74, O–F 3.01 | 1.65 | 0.34 | yes |
| whole | whole | −605.3431 | −589.0155 | −0.288 | O–C 1.12 | C–F 2.58, O–F 3.05 | 1.53 | 0.20 | yes, though still falling |
| whole | whole | −605.3140 | −589.0155 | −0.259 | O–C 1.12 | C–F 2.90, O–F 3.09 | 1.65 | 0.67 | yes |
| whole | whole | −605.3095 | −589.0155 | −0.255 | O–C 1.12 | C–F 2.84, O–F 3.01 | 1.54 | 0.32 | yes |
| whole | whole | −605.2909 | −589.0155 | −0.236 | O–C 1.13 | O–F 3.02, C–F 3.11 | 1.50 | 0.64 | yes |
| whole | whole | −605.2908 | −589.0155 | −0.236 | O–C 1.13 | O–F 2.99, C–F 3.15 | 1.49 | 0.61 | yes |
| whole | whole | −605.2001 | −589.0155 | −0.145 | O–C 1.13 | C–F 3.04, O–F 3.07 | 2.04 | 0.50 | yes |
| whole | whole | −605.1947 | −589.0155 | −0.140 | O–C 1.13 | C–F 2.97, O–F 3.00 | 2.35 | 0.10 | yes |
| whole | whole | −605.1835 | −589.0155 | −0.129 | O–C 1.13 | O–F 2.91, C–F 3.28 | 1.84 | 0.30 | yes |
| whole | whole | −605.1814 | −589.0155 | −0.126 | O–C 1.12 | C–F 2.85, O–F 3.09 | 2.50 | 0.11 | yes |
| whole | whole | −605.1808 | −589.0155 | −0.126 | O–C 1.12 | C–F 3.00, O–F 3.09 | 2.51 | 0.11 | yes |

### NH₃

| Started | Ended | Energy (eV) | E_slab (eV) | Adsorption energy (eV) | Its bonds (Å) | Closest contacts (Å) | Height (Å) | Face's largest move (Å) | Counts |
| --- | --- | --- | --- | --- | --- | --- | --- | --- | --- |
| whole | whole | −611.1514 | −589.0155 | −1.359 | N–H 1.01, N–H 1.02, N–H 1.02 | H–F 1.95, N–Sb 2.27 | 0.15 | 1.43 | yes |
| whole | whole | −611.1512 | −589.0155 | −1.359 | N–H 1.01, N–H 1.02, N–H 1.02 | H–F 1.94, N–Sb 2.29 | 0.21 | 1.36 | yes |
| whole | whole | −611.1267 | −589.0155 | −1.334 | N–H 1.01, N–H 1.02, N–H 1.02 | H–F 1.85, N–Sb 2.34 | 0.65 | 0.96 | yes |
| whole | whole | −611.1260 | −589.0155 | −1.334 | N–H 1.01, N–H 1.02, N–H 1.02 | H–F 1.87, N–Sb 2.34 | 0.64 | 1.02 | yes |
| whole | whole | −611.1259 | −589.0155 | −1.334 | N–H 1.01, N–H 1.02, N–H 1.02 | H–F 1.84, N–Sb 2.34 | 0.64 | 0.97 | yes |
| whole | whole | −611.1251 | −589.0155 | −1.333 | N–H 1.01, N–H 1.02, N–H 1.02 | H–F 1.83, N–Sb 2.33 | 0.63 | 1.05 | yes |
| whole | whole | −611.1220 | −589.0155 | −1.330 | N–H 1.01, N–H 1.02, N–H 1.02 | H–F 1.90, N–Sb 2.33 | 0.71 | 0.99 | yes |
| whole | whole | −611.1208 | −589.0155 | −1.328 | N–H 1.01, N–H 1.02, N–H 1.02 | H–F 1.89, N–Sb 2.34 | 0.66 | 0.98 | yes |
| whole | whole | −611.0563 | −589.0155 | −1.264 | N–H 1.01, N–H 1.01, N–H 1.02 | H–F 2.15, N–Sb 2.31 | 1.01 | 0.79 | yes |
| whole | whole | −611.0539 | −589.0155 | −1.262 | N–H 1.01, N–H 1.01, N–H 1.02 | H–F 2.26, N–Sb 2.31 | 1.02 | 0.80 | yes |
| whole | whole | −610.9597 | −589.0155 | −1.167 | N–H 1.01, N–H 1.02, N–H 1.02 | H–F 1.94, N–Sb 2.41 | 0.59 | 0.93 | yes |
| whole | whole | −610.9581 | −589.0155 | −1.166 | N–H 1.01, N–H 1.02, N–H 1.02 | H–F 1.92, N–Sb 2.41 | 0.62 | 0.94 | yes |
| whole | whole | −610.0687 | −589.0155 | −0.276 | N–H 1.01, N–H 1.01, N–H 1.01 | H–F 2.06, N–F 2.86 | 2.36 | 0.17 | yes, though still falling |
| whole | whole | −610.0222 | −589.0155 | −0.230 | N–H 1.01, N–H 1.01, N–H 1.01 | H–F 2.16, N–F 3.11 | 2.60 | 0.15 | yes |

For the most strongly bound try, NH₃, E = −611.1514 − (−589.0155) − (−20.7768) = −1.359 eV. The whole search took 13 minutes on a machine with 60 CPU cores.

## Result

| Molecule | PET-MAD (eV) | Closest contacts (Å) |
| --- | --- | --- |
| NH₃ | −1.36 | H–F 1.95, N–Sb 2.27 |
| H₂O | −1.06 | H–F 1.76, O–Sb 2.28 |
| H₂O, split | −0.64 | H–F 0.99, O–Sb 2.12 |
| CO₂ | −0.54 | C–F 2.63, O–F 2.78 |
| CO | −0.31 | C–F 2.60, O–F 2.99 |

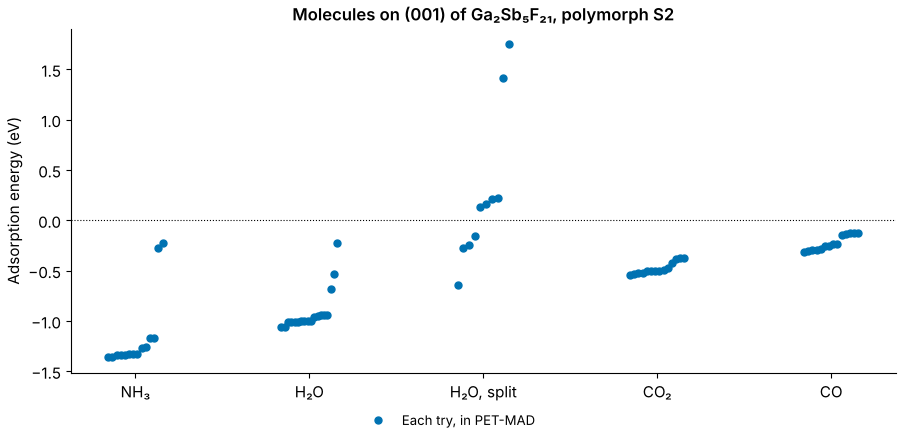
The adsorption energy at the end of each try that counts. Below zero the molecule is bound.

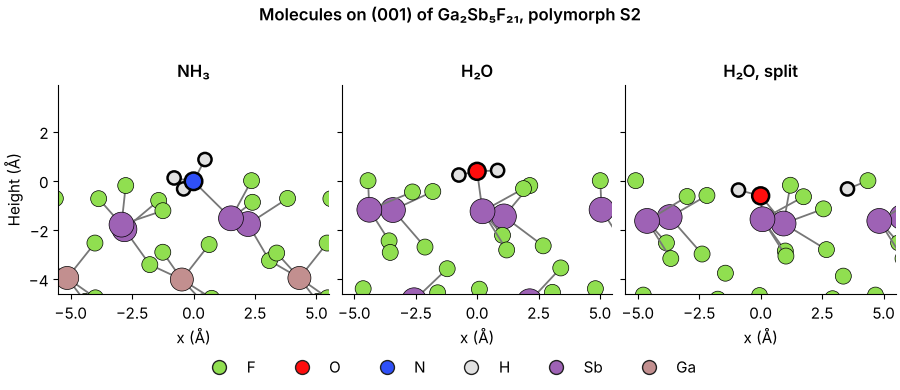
The geometries of the most strongly bound molecules in PET-MAD, seen along y, with a slice of the slab 7.2 Å deep. The molecule's atoms have heavy outlines and are drawn in front, and heights are from the face's outermost atom, which can lie outside the slice.

## Limits

These are static energies at 0 K for one molecule in each cell, with no zero-point energy or entropy. No barrier to splitting was calculated, and a search from random starts can miss the lowest site. Molecules with a spin, such as O₂, were left out, as PET-MAD has none. CO₂ was only started straight, and its lowest try stayed nearly so. Bent and bonded to the face, it might bind far more strongly. Under NH₃ an atom of the face moves 1.4 Å. Under H₂O an atom of the face moves 1.1 Å. Under H₂O, split, an atom of the face moves 1.6 Å. No try has a value in DFT, so these have no error bar.

## Warnings and later runs

These are from the report's output for this calculation, and apply here too.

PET-MAD usually overbinds CO₂. On other faces, DFT bound it more weakly in 95% of 257 checks, by a median of 0.15 eV, or 28%.
